# The vibrations of Na5Zn3CuSi3Se3Cl18

The nominal charges in Na5Zn3CuSi3Se3Cl18 are Na +1, Zn +2, Cu +1, Si +4, Se -2 and Cl -1. These are the harmonic vibrations of its low states, in a learned interatomic potential.

## S1, at 0.0 meV/atom

Harmonic phonons, in a supercell of 66 atoms: the mean frequency is 5.46 THz and the highest 18.12 THz.
This small supercell only interpolates most wave vectors, so imaginary modes in it are weak evidence of instability. They came out at q = (0.5, 0, 0.5), 0.48i THz (its cell is too large to follow); q = (0, 0.5, 0.5), 0.45i THz (its cell is too large to follow); q = (0, 0.5, 0), 0.43i THz (its cell is too large to follow); q = (0.5, 0, 0), 0.40i THz (its cell is too large to follow).
On the mesh, 0.2% of the modes came out below 0.3i THz. Imaginary modes count as real in what follows.
The zero-point energy is 33.9 meV/atom. The vibrational free energy is -31.5 meV/atom at 300 K and -360.6 at 900 K, with entropies of 4.51 and 7.68 k per atom.

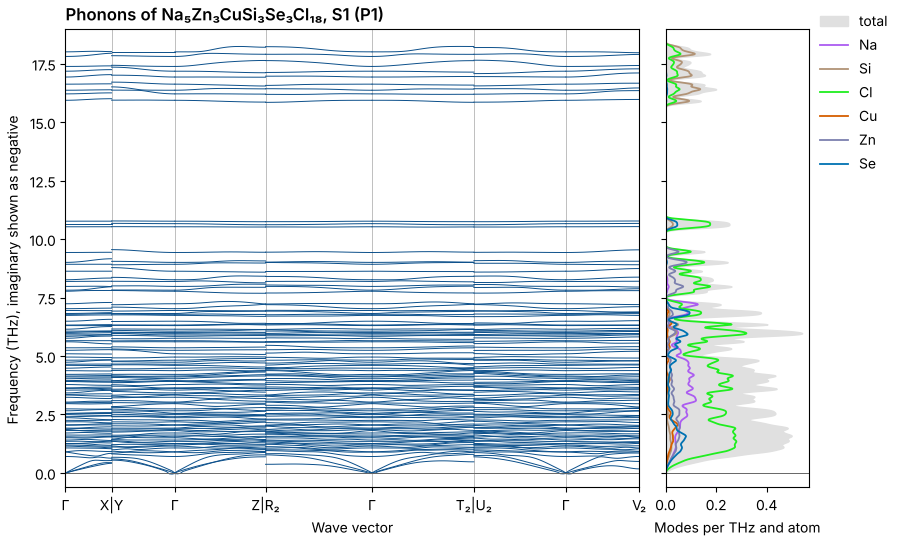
The phonon dispersion of S1, the lowest state, and its density of states by element, from finite displacements in a supercell of 528 atoms in the learned potential, with no splitting of longitudinal and transverse optical modes at Γ. No branch is imaginary by more than 0.1i THz. The search's smaller supercell had given 0.48i THz at q = (0.5, 0, 0.5), which this one doesn't bear out. The top tenth of the frequency range, which ends near 18.3 THz, is 67% Si and 32% Cl by kinetic energy, and the lowest 15% of the modes are 57% Cl.

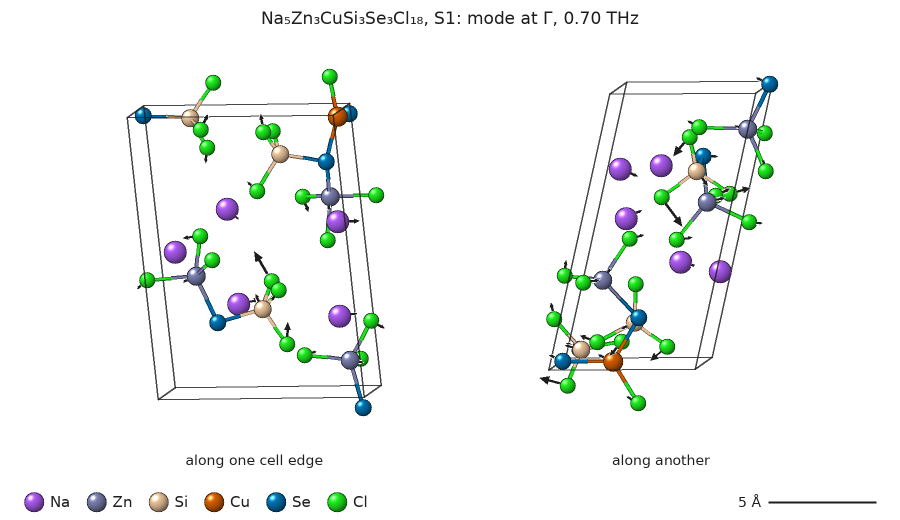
The lowest optical mode at Γ, in S1: 0.70 THz (23 cm⁻¹). By kinetic energy it is 74% Cl. The arrows give the atoms' displacements, much enlarged and seen along two edges of the cell. Those under 15% of the largest are left out.

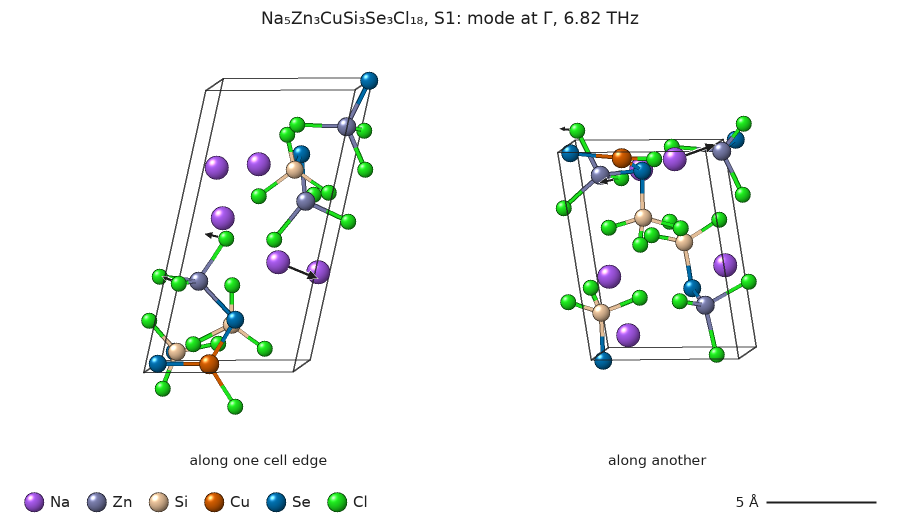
The mode at Γ in which Na carries most of the motion, in S1: 6.82 THz (227 cm⁻¹). By kinetic energy it is 62% Na and 32% Cl. The arrows give the atoms' displacements, much enlarged and seen along two edges of the cell. Those under 15% of the largest are left out.

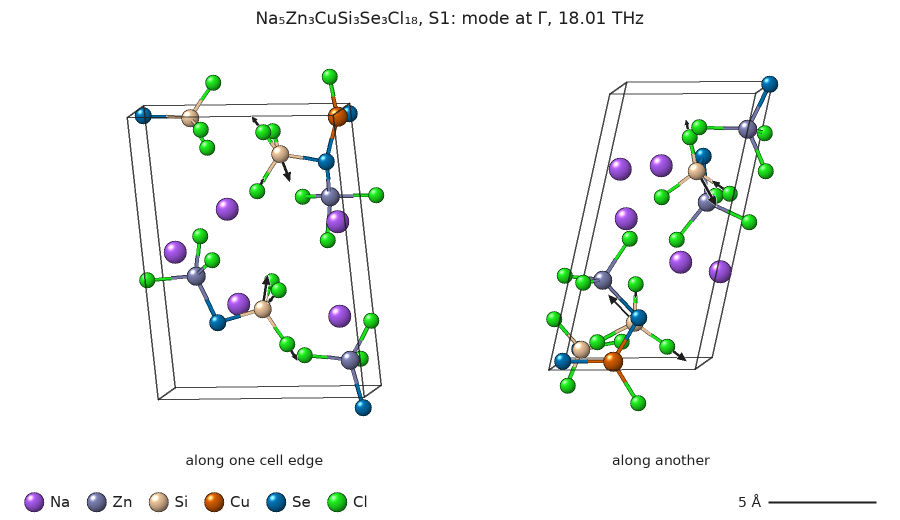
The highest mode at Γ, in S1: 18.01 THz (601 cm⁻¹). By kinetic energy it is 66% Si and 34% Cl. The arrows give the atoms' displacements, much enlarged and seen along two edges of the cell. Those under 15% of the largest are left out.

## S2, at +3.6 meV/atom

Harmonic phonons, in a supercell of 66 atoms: the mean frequency is 5.44 THz and the highest 18.23 THz.
This small supercell only interpolates most wave vectors, so imaginary modes in it are weak evidence of instability. They came out at q = (0, 0.5, 0), 0.40i THz (its cell is too large to follow); q = (0, 0.5, 0.5), 0.40i THz (its cell is too large to follow).
The zero-point energy is 33.8 meV/atom. The vibrational free energy is -32.9 meV/atom at 300 K and -364.7 at 900 K, with entropies of 4.57 and 7.74 k per atom.

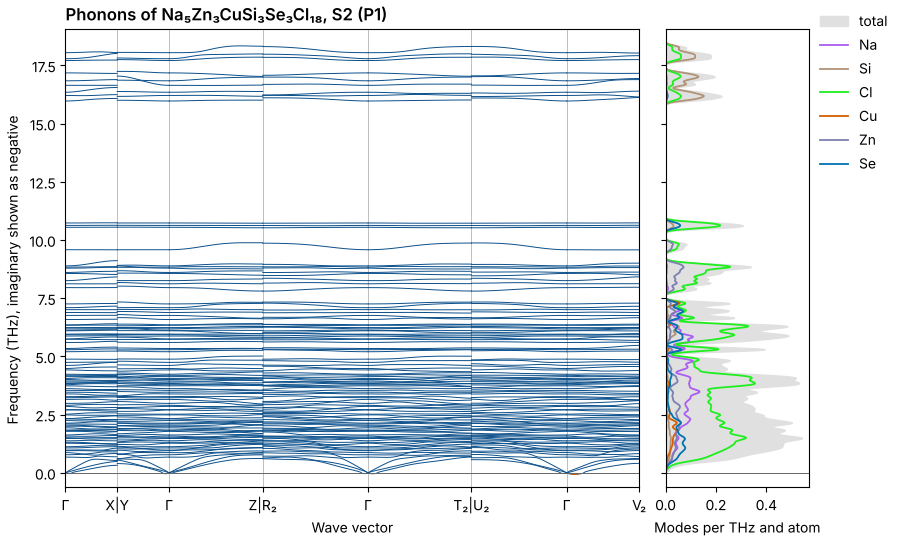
The phonon dispersion of S2, at +3.6 meV/atom, and its density of states by element, from finite displacements in a supercell of 528 atoms in the learned potential, with no splitting of longitudinal and transverse optical modes at Γ. No branch is imaginary by more than 0.1i THz. The search's smaller supercell had given 0.40i THz at q = (0, 0.5, 0), which this one doesn't bear out. The top tenth of the frequency range, which ends near 18.3 THz, is 67% Si and 32% Cl by kinetic energy, and the lowest 15% of the modes are 56% Cl and 16% Se.

## S3, at +3.6 meV/atom

Harmonic phonons, in a supercell of 66 atoms: the mean frequency is 5.42 THz and the highest 18.19 THz.
This small supercell only interpolates most wave vectors, so imaginary modes in it are weak evidence of instability. They came out at q = (0, 0.5, 0.5), 0.37i THz (its cell is too large to follow).
The zero-point energy is 33.6 meV/atom. The vibrational free energy is -32.7 meV/atom at 300 K and -364.2 at 900 K, with entropies of 4.56 and 7.73 k per atom.

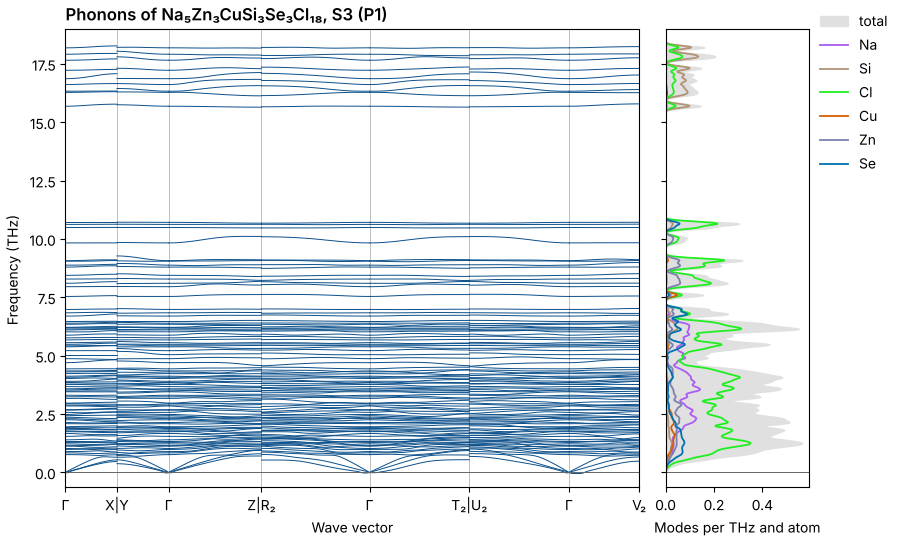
The phonon dispersion of S3, at +3.6 meV/atom, and its density of states by element, from finite displacements in a supercell of 528 atoms in the learned potential, with no splitting of longitudinal and transverse optical modes at Γ. No branch is imaginary by more than 0.1i THz. The search's smaller supercell had given 0.37i THz at q = (0, 0.5, 0.5), which this one doesn't bear out. The top tenth of the frequency range, which ends near 18.3 THz, is 67% Si and 32% Cl by kinetic energy, and the lowest 15% of the modes are 58% Cl and 16% Se.
